# Bound pairs of defects: CsAlSnAs2, polymorph F1

The nominal charges in CsAlSnAs2 are Cs +1, Al +3, Sn +2 and As -3.

Defects of opposite charge attract, and two antisites that undo each other can sit side by side. So the cheapest neutral exchanges or pairs of vacancies were put in one cell and relaxed, the first on its chosen site and the second on the nearest site of its kind. A vacancy near its own interstitial wasn't tried. Such a pair may heal, but where it doesn't it can be much cheaper than the two apart. Such a cell is neutral, but its dipole still meets its images. That is taken away as for two point charges, of the size that the two have when apart, in the static permittivity, and half of it joins the error bar, taken at their nominal charges if those are larger.

The supercell of 60 atoms, the settings of VASP's r²SCAN+rVV10, the formation energy and the crystal's chemical potentials are those of the native point defects. There the perfect cell's energy was −1051.3864 eV, and HSE06's band edges gave E_v = 3.465 eV and a gap of 1.25 eV.

## The Al-on-Sn antisite with the Sn-on-Al antisite

The two sites are 2.67 Å apart in the perfect crystal. VASP printed this energy after each step of the relaxation, in eV, and then these last iterations.

```
   1 F= -.10503762E+04 E0= -.10503762E+04  d E =-.528645E-22
   1 F= -.10512007E+04 E0= -.10512007E+04  d E =-.105120E+04
   2 F= -.10512023E+04 E0= -.10512023E+04  d E =-.105120E+04
   3 F= -.10512710E+04 E0= -.10512710E+04  d E =-.105127E+04
   4 F= -.10512706E+04 E0= -.10512706E+04  d E =-.105127E+04
   5 F= -.10512770E+04 E0= -.10512770E+04  d E =-.105128E+04
   1 F= -.10512770E+04 E0= -.10512770E+04  d E =-.597937E-27

       N       E                     dE             d eps       ncg     rms          rms(c)
...
DAV:   2    -0.105129598336E+04    0.46937E-01   -0.23657E-01   508   0.148E+00    0.103E+00
DAV:   3    -0.105127329684E+04    0.22687E-01   -0.15294E-01   608   0.111E+00    0.463E-01
DAV:   4    -0.105127801983E+04   -0.47230E-02   -0.51050E-02   528   0.481E-01    0.259E-01
DAV:   5    -0.105127714881E+04    0.87101E-03   -0.31166E-03   504   0.241E-01    0.133E-01
DAV:   6    -0.105127694528E+04    0.20353E-03   -0.28735E-03   432   0.132E-01    0.506E-02
DAV:   7    -0.105127697045E+04   -0.25173E-04   -0.70050E-04   416   0.734E-02
   1 F= -.10512770E+04 E0= -.10512770E+04  d E =-.597937E-27

  free  energy   TOTEN  =     -1051.27697045 eV
  energy  without entropy=    -1051.27697045  energy(sigma->0) =    -1051.27697045
```

With the other k-point the same atoms gave this.

```
   1 F= -.10482918E+04 E0= -.10482918E+04  d E =-.174771E-17
```

Among the native defects, the two relaxed states gave these values.

| State | E_defect − E_perfect (eV) | Far atoms' constant (V) | E_corr (eV) | E_f against the pure elements, at E_F = 0 (eV) |
|---|---|---|---|---|
| Al-on-Sn antisite at −1 | 21.647 | 0.072 | 0.213 | 0.73 |
| Sn-on-Al antisite at +1 | −20.944 | −0.060 | 0.201 | 0.39 |

The pair's cell lies −1051.2770 − (−1051.3864) = 0.109 eV from the perfect one, and its largest force ended at 0.023 eV/Å. The relaxation and the second sampling of k took 15 min of wall time on 16 CPU cores. Far apart the two are cheapest at charges −1 and +1, where they cost (21.647) + (0.213) + (−20.944) + (0.201) = 1.117 eV, counting each one's difference and its correction. Two such point charges attract by 0.450 eV among their images and by 0.434 eV alone, so +0.016 eV is added to the pair's cell. Their binding energy is 1.117 − (0.126) = 0.99 ± 0.04 eV, where a positive value means that they attract. The error bar covers the k-points, the corrections and the three relaxations, and leaves out strain between images and the functional. An exchange adds and removes nothing, so the pair costs 0.13 eV under any conditions.

## The Cs-on-Sn antisite with the Sn-on-Cs antisite

The two sites are 4.06 Å apart in the perfect crystal. VASP printed this energy after each step of the relaxation, in eV, and then these last iterations.

```
   1 F= -.10412410E+04 E0= -.10412409E+04  d E =-.126021E-03
   1 F= -.10440450E+04 E0= -.10440450E+04  d E =-.104405E+04
   2 F= -.10452233E+04 E0= -.10452233E+04  d E =-.104522E+04
   3 F= -.10457774E+04 E0= -.10457774E+04  d E =-.104578E+04
   4 F= -.10462050E+04 E0= -.10462050E+04  d E =-.104620E+04
   5 F= -.10465730E+04 E0= -.10465730E+04  d E =-.104657E+04
   6 F= -.10468875E+04 E0= -.10468875E+04  d E =-.104689E+04
   7 F= -.10470735E+04 E0= -.10470735E+04  d E =-.104707E+04
   8 F= -.10470659E+04 E0= -.10470659E+04  d E =-.104707E+04
   9 F= -.10471414E+04 E0= -.10471414E+04  d E =-.104714E+04
  10 F= -.10471403E+04 E0= -.10471403E+04  d E =-.104714E+04
  11 F= -.10471667E+04 E0= -.10471667E+04  d E =-.104717E+04
  12 F= -.10471696E+04 E0= -.10471696E+04  d E =-.104717E+04
  13 F= -.10471761E+04 E0= -.10471761E+04  d E =-.104718E+04
  14 F= -.10471754E+04 E0= -.10471754E+04  d E =-.104718E+04
  15 F= -.10471803E+04 E0= -.10471803E+04  d E =-.104718E+04
  16 F= -.10471807E+04 E0= -.10471807E+04  d E =-.104718E+04
  17 F= -.10471819E+04 E0= -.10471819E+04  d E =-.104718E+04
   1 F= -.10471819E+04 E0= -.10471819E+04  d E =-.293965E-27

       N       E                     dE             d eps       ncg     rms          rms(c)
...
DAV:   2    -0.104719957799E+04    0.45988E-01   -0.19467E-01   520   0.130E+00    0.770E-01
DAV:   3    -0.104717905338E+04    0.20525E-01   -0.99279E-02   592   0.952E-01    0.371E-01
DAV:   4    -0.104718224097E+04   -0.31876E-02   -0.44992E-02   520   0.398E-01    0.218E-01
DAV:   5    -0.104718200013E+04    0.24084E-03   -0.24111E-03   488   0.145E-01    0.136E-01
DAV:   6    -0.104718191141E+04    0.88715E-04   -0.14049E-03   400   0.827E-02    0.477E-02
DAV:   7    -0.104718189607E+04    0.15346E-04   -0.40659E-04   344   0.479E-02
   1 F= -.10471819E+04 E0= -.10471819E+04  d E =-.293965E-27

  free  energy   TOTEN  =     -1047.18189607 eV
  energy  without entropy=    -1047.18189607  energy(sigma->0) =    -1047.18189607
```

With the other k-point the same atoms gave this.

```
   1 F= -.10443180E+04 E0= -.10443180E+04  d E =-.352279E-30
```

Among the native defects, the two relaxed states gave these values.

| State | E_defect − E_perfect (eV) | Far atoms' constant (V) | E_corr (eV) | E_f against the pure elements, at E_F = 0 (eV) |
|---|---|---|---|---|
| Cs-on-Sn antisite at −1 | 5.426 | −0.006 | 0.135 | 2.32 |
| Sn-on-Cs antisite at +1 | −1.084 | 0.012 | 0.129 | 2.29 |

The pair's cell lies −1047.1819 − (−1051.3864) = 4.204 eV from the perfect one, and its largest force ended at 0.043 eV/Å. The relaxation and the second sampling of k took 22 min of wall time on 16 CPU cores. Far apart the two are cheapest at charges −1 and +1, where they cost (5.426) + (0.135) + (−1.084) + (0.129) = 4.606 eV, counting each one's difference and its correction. Two such point charges attract by 0.307 eV among their images and by 0.287 eV alone, so +0.020 eV is added to the pair's cell. Their binding energy is 4.606 − (4.224) = 0.38 ± 0.14 eV, where a positive value means that they attract. The error bar covers the k-points, the corrections and the three relaxations, and leaves out strain between images and the functional. An exchange adds and removes nothing, so the pair costs 4.22 eV under any conditions.

At the undoped crystal's Fermi level at 600 K a lone defect can take another charge. In their lowest charges there, the two cost 4.34 eV when As-rich and 4.38 eV when As-poor, so against those the neutral pair is bound by 0.11 and 0.16 eV. A charged pair wasn't tried, and could bind more.

## The Al-on-Cs antisite with the Cs-on-Al antisite

The two sites are 4.23 Å apart in the perfect crystal. VASP printed this energy after each step of the relaxation, in eV, and then these last iterations.

```
   1 F= -.10374081E+04 E0= -.10374081E+04  d E =-.113684E-06
   1 F= -.10410593E+04 E0= -.10410593E+04  d E =-.104106E+04
   2 F= -.10425581E+04 E0= -.10425581E+04  d E =-.104256E+04
   3 F= -.10433505E+04 E0= -.10433505E+04  d E =-.104335E+04
   4 F= -.10437754E+04 E0= -.10437754E+04  d E =-.104378E+04
   5 F= -.10440366E+04 E0= -.10440366E+04  d E =-.104404E+04
   6 F= -.10442571E+04 E0= -.10442571E+04  d E =-.104426E+04
   7 F= -.10445083E+04 E0= -.10445083E+04  d E =-.104451E+04
   8 F= -.10446948E+04 E0= -.10446948E+04  d E =-.104469E+04
   9 F= -.10449206E+04 E0= -.10449206E+04  d E =-.104492E+04
  10 F= -.10451829E+04 E0= -.10451829E+04  d E =-.104518E+04
  11 F= -.10454403E+04 E0= -.10454403E+04  d E =-.104544E+04
  12 F= -.10455129E+04 E0= -.10455129E+04  d E =-.104551E+04
  13 F= -.10456051E+04 E0= -.10456051E+04  d E =-.104561E+04
  14 F= -.10456359E+04 E0= -.10456359E+04  d E =-.104564E+04
  15 F= -.10456574E+04 E0= -.10456574E+04  d E =-.104566E+04
  16 F= -.10456657E+04 E0= -.10456657E+04  d E =-.104567E+04
  17 F= -.10456781E+04 E0= -.10456781E+04  d E =-.104568E+04
  18 F= -.10456833E+04 E0= -.10456833E+04  d E =-.104568E+04
  19 F= -.10456868E+04 E0= -.10456868E+04  d E =-.104569E+04
  20 F= -.10456883E+04 E0= -.10456883E+04  d E =-.104569E+04
   1 F= -.10456901E+04 E0= -.10456901E+04  d E =-.394120E-17

       N       E                     dE             d eps       ncg     rms          rms(c)
...
DAV:   2    -0.104572862320E+04    0.12680E+00   -0.38099E-01   516   0.148E+00    0.112E+00
DAV:   3    -0.104568388825E+04    0.44735E-01   -0.29706E-01   544   0.986E-01    0.413E-01
DAV:   4    -0.104569047866E+04   -0.65904E-02   -0.64311E-02   504   0.481E-01    0.296E-01
DAV:   5    -0.104569043338E+04    0.45281E-04   -0.39154E-03   496   0.135E-01    0.130E-01
DAV:   6    -0.104569002937E+04    0.40401E-03   -0.25325E-03   432   0.116E-01    0.379E-02
DAV:   7    -0.104569006538E+04   -0.36008E-04   -0.73711E-04   424   0.566E-02
   1 F= -.10456901E+04 E0= -.10456901E+04  d E =-.394120E-17

  free  energy   TOTEN  =     -1045.69006538 eV
  energy  without entropy=    -1045.69006538  energy(sigma->0) =    -1045.69006538
```

With the other k-point the same atoms gave this.

```
   1 F= -.10429509E+04 E0= -.10429509E+04  d E =-.123092E-23
```

Among the native defects, the two relaxed states gave these values.

| State | E_defect − E_perfect (eV) | Far atoms' constant (V) | E_corr (eV) | E_f against the pure elements, at E_F = 0 (eV) |
|---|---|---|---|---|
| Al-on-Cs antisite at 0 | 20.825 | 0.000 | 0.000 | 2.93 |
| Cs-on-Al antisite at 0 | −15.354 | 0.000 | 0.000 | 2.54 |

The pair's cell lies −1045.6901 − (−1051.3864) = 5.696 eV from the perfect one, and its largest force ended at 0.059 eV/Å. The relaxation and the second sampling of k took 25 min of wall time on 16 CPU cores. Far apart the two are cheapest at charges 0 and 0, where they cost (20.825) + (0.000) + (−15.354) + (0.000) = 5.471 eV, counting each one's difference and its correction. Their binding energy is 5.471 − (5.696) = −0.23 ± 0.21 eV, where a positive value means that they attract. The error bar covers the k-points, the corrections and the three relaxations, and leaves out strain between images and the functional. An exchange adds and removes nothing, so the pair costs 5.70 eV under any conditions.

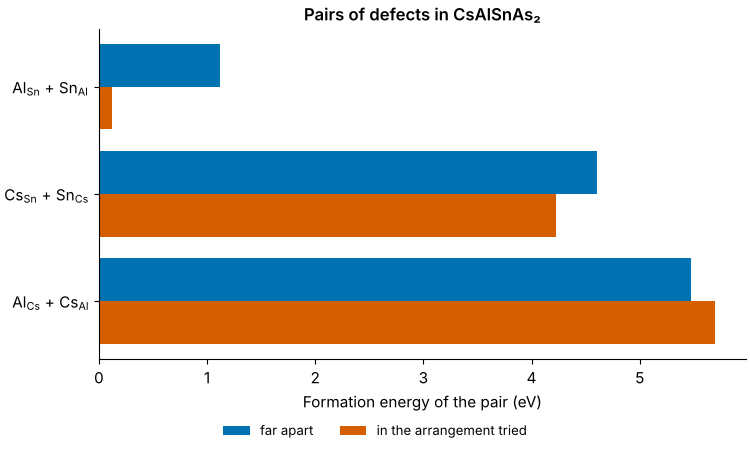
Each neutral pair's formation energy with its two defects far apart, and with the second on the nearest site of its kind to the first one's chosen site, which needn't be the closest pair in the crystal. The difference is their binding energy. A subscript is the site.

One arrangement of each pair was tried: the first defect on its chosen site, and the second on the nearest to that, which needn't be its own best. Another may bind more strongly.
